# Permittivity and Born charges: Ra2HoIn2I13, polymorph S1

The nominal charges in Ra2HoIn2I13 are Ra +2, Ho +3, In +3 and I -1.

## The electrons' response

A steady field polarises the electrons while the nuclei stay where they are. Density-functional perturbation theory gives that response, local fields included, here in r²SCAN in our DFT code, starting from a mesh of 2×2×2 k-points. The cell is the one that was relaxed for the vibrations, in r²SCAN+rVV10, and the axes are its Cartesian ones. The gap in this run is 2.56 eV.

It printed the following, with the sites numbered from 0 in the order In1, In2, In3, In4, I1, I2, I3, I4, I5, I6, I7, I8, I9, I10, I11, I12, I13, I14, I15, I16, I17, I18, I19, I20, I21, I22, I23, I24, I25, I26, Ho1, Ho2, Ra1, Ra2, Ra3, Ra4.

```
  ε∞ (high-frequency dielectric tensor):
        3.784851     0.058465     0.004681
        0.058465     3.842727    -0.002955
        0.004681    -0.002955     3.804583
  Born effective charges Z* (e; rows j = field, columns β = displacement):
    site 0:
         2.78013   -0.13266   -0.54378
         0.04760    2.62426    0.34311
        -0.23405    0.21481    2.44288
    site 1:
         2.64920    0.06067   -0.23893
         0.06616    2.55302    0.31600
        -0.06736    0.05839    2.70266
    site 2:
         2.68826    0.00191   -0.54889
        -0.17797    2.71606    0.33496
        -0.29632    0.11419    2.44295
    site 3:
         2.52124    0.00261   -0.38909
        -0.00257    2.68080    0.07396
        -0.08210    0.03448    2.70284
    site 4:
        -1.13840   -0.34771   -0.08305
        -0.23558   -1.07359   -0.33364
        -0.04485   -0.27455   -0.61492
    site 5:
        -0.79606   -0.38903   -0.24251
        -0.35438   -1.53424    0.36094
        -0.20122    0.28473   -1.11206
    site 6:
        -1.06187   -0.42608   -0.43411
        -0.30449   -1.44748    0.35385
        -0.32632    0.30833   -1.38567
    site 7:
        -0.96170   -0.06543   -0.02990
        -0.05259   -1.05743   -0.00562
        -0.01296   -0.07971   -1.65548
    site 8:
        -0.83972   -0.08470   -0.16370
        -0.05908   -1.10063   -0.07574
        -0.03558   -0.12848   -1.93082
    site 9:
        -0.91469   -0.00880    0.25077
        -0.03205   -0.92337    0.30357
         0.26644    0.33224   -0.79204
    site 10:
        -0.85414   -0.09466    0.26239
        -0.20679   -1.35719    0.22327
         0.22649    0.16276   -0.61557
    site 11:
        -0.90562   -0.02785   -0.16072
        -0.00460   -0.93335   -0.35928
        -0.17948   -0.38603   -0.79112
    site 12:
        -0.57975    0.02771    0.01168
         0.06172   -0.66421    0.03797
        -0.10672    0.17195   -1.31196
    site 13:
        -1.57560    0.25259   -0.12573
         0.32296   -1.07490   -0.06109
        -0.13531   -0.06871   -1.02778
    site 14:
        -1.52051    0.73016    0.38195
         0.58037   -0.87838   -0.28145
         0.31896   -0.40018   -1.06393
    site 15:
        -0.81765    0.39684   -0.15898
         0.32818   -1.01371   -0.05808
        -0.16607   -0.00779   -0.78672
    site 16:
        -1.26028   -0.08489    0.44616
        -0.05876   -1.13953   -0.39906
         0.30542   -0.29081   -0.97146
    site 17:
        -1.07181   -0.25094   -0.26294
        -0.17913   -0.92030   -0.45935
        -0.15118   -0.32842   -0.88472
    site 18:
        -1.08167   -0.31441   -0.50959
        -0.43587   -1.42787    0.23236
        -0.42086    0.15588   -1.38549
    site 19:
        -1.09384   -0.50194   -0.43059
        -0.53650   -1.23682    0.05764
        -0.34394    0.05443   -1.11171
    site 20:
        -0.99163   -0.06740   -0.00856
        -0.08018   -1.02740    0.02874
         0.06537    0.04641   -1.65558
    site 21:
        -0.99205   -0.13447   -0.00517
        -0.15994   -0.94798    0.17947
         0.09896    0.08803   -1.93113
    site 22:
        -1.13899   -0.25275    0.44967
        -0.38385   -0.98545    0.32210
         0.38385    0.24111   -0.56626
    site 23:
        -0.77882   -0.03379    0.29499
        -0.10557   -1.21230    0.43981
         0.22730    0.28153   -0.88572
    site 24:
        -0.76264   -0.19785   -0.08887
        -0.06678   -1.36283   -0.54509
        -0.04561   -0.45010   -0.56523
    site 25:
        -0.68328    0.01052   -0.02923
        -0.02369   -0.56082   -0.02802
        -0.20179    0.01864   -1.31182
    site 26:
        -1.40229    0.40885   -0.00120
         0.33847   -1.24794    0.13979
         0.00145    0.15172   -1.02806
    site 27:
        -1.52529    0.57807    0.42141
         0.72788   -0.87338   -0.21805
         0.49973   -0.10884   -1.06417
    site 28:
        -1.26344    0.10760   -0.01830
         0.17622   -0.56767    0.16793
        -0.06658    0.15202   -0.78698
    site 29:
        -1.10561    0.01797    0.55564
        -0.00836   -1.29398   -0.22250
         0.39621   -0.14440   -0.97168
    site 30:
         3.28411    0.06270    0.59762
        -0.11678    3.38259   -0.32698
        -0.11690   -0.10367    3.58551
    site 31:
         3.38507   -0.06636    0.55836
         0.11231    3.28176   -0.39030
         0.04106    0.15109    3.58539
    site 32:
         2.75065    0.41528    0.08421
         0.33359    2.54457    0.28283
         0.16674    0.11361    2.52804
    site 33:
         2.30746    0.17390    0.09380
         0.05280    2.61422   -0.26728
         0.07681   -0.17207    2.84478
    site 34:
         2.46399    0.13042    0.28125
         0.25145    2.45801    0.03473
         0.18827    0.00779    2.84446
    site 35:
         2.28724    0.10394   -0.21607
         0.18581    3.00745   -0.20152
        -0.02787   -0.20035    2.52857
  Z* charge neutrality: 1.067e-1 e pre-enforcement
  solved inside a basis spanned on kpoints, on 4×4×4 k-points, taken by the longest dipole's decay: ε∞ is read to err by 2.0e-2, Z* by 1.2e-1 e
```

From the change between its meshes, our DFT code puts the error of ε∞ at 0.02 and that of the charges at 0.12 e.

The principal values of the electronic permittivity ε∞ are 3.748, 3.805 and 3.879, with a mean of 3.811. Their square roots, 1.936, 1.951 and 1.970, are the refractive indices well below the gap and above the vibrations.

The log of the vibrations tells of the 4f electrons.

## Born charges

A Born charge Z*(αβ) is the dipole along α that appears for each Å that the atom moves along β, which is also the force along β in a field along α. The charges have to sum to zero over the cell. Our DFT code's raw ones missed that by 0.11 e, which it took off itself. The printed tensors come to the following in e, for one atom of each site:

| Site | Atoms | Mean | Principal values of the symmetric part |
| --- | --- | --- | --- |
| In1 | 2 | 2.616 | 2.10 2.63 3.12 |
| In2 | 2 | 2.635 | 2.36 2.67 2.87 |
| I1 | 2 | -0.942 | -1.48 -0.90 -0.45 |
| I2 | 2 | -1.147 | -1.77 -1.21 -0.46 |
| I3 | 2 | -1.298 | -1.75 -1.60 -0.55 |
| I4 | 2 | -1.225 | -1.66 -1.08 -0.93 |
| I5 | 2 | -1.290 | -1.95 -1.10 -0.82 |
| I6 | 2 | -0.877 | -1.28 -0.90 -0.45 |
| I9 | 2 | -0.852 | -1.33 -0.66 -0.56 |
| I10 | 2 | -1.226 | -1.72 -1.10 -0.86 |
| I11 | 2 | -1.154 | -2.14 -0.87 -0.45 |
| I12 | 2 | -0.873 | -1.30 -0.85 -0.47 |
| I13 | 2 | -1.124 | -1.58 -1.26 -0.53 |
| I14 | 2 | -0.959 | -1.50 -0.87 -0.51 |
| I19 | 2 | -0.897 | -1.63 -0.74 -0.33 |
| Ho1 | 2 | 3.417 | 3.12 3.32 3.81 |
| Ra1 | 2 | 2.608 | 2.23 2.47 3.12 |
| Ra2 | 2 | 2.589 | 2.23 2.56 2.98 |

The mean Born charges are +2.63 on In (nominally +3), -1.07 on I (nominally -1), +3.42 on Ho (nominally +3) and +2.60 on Ra (nominally +2). A Born charge differs from the ion's own charge because electrons shift along the bonds as their lengths change. The nominal charges are only those assumed for the formula, and needn't be the ions' own.

## The lattice's part

In a slow field the ions move too, along the modes that were calculated for the vibrations at Γ. A mode with the mass-weighted eigenvector e has the dipole p(α) = Σ Z*(αβ) e(β)/√m, summed over the atoms, and adds 4π(e²/4πε₀) p(α) p(β)/(V ω²) to the permittivity, where e²/4πε₀ = 14.400 eV Å.

For the mode that adds most, at 74 cm⁻¹ (A′), |p|² is 0.08378 e²/amu, ω² is 0.01993 eV/Å²/amu and V is 1675.95 Å³. So it adds 4π × 14.400 × 0.08378/(1675.95 × 0.01993) = 0.454 to the trace, or 0.151 to the mean. All the real modes that carry a dipole follow.

| cm⁻¹ | Symmetry | Dipole p (e/√amu) | Δε xx | yy | zz | yz | xz | xy | Mean |
| --- | --- | --- | --- | --- | --- | --- | --- | --- | --- |
| 10.9 | A′ | -0.0071 0.0044 0.0232 | 0.012 | 0.005 | 0.133 | 0.025 | -0.041 | -0.008 | 0.050 |
| 12.2 | A″ | 0.0003 0.0005 0.0000 | 0.000 | 0.000 | 0.000 | 0.000 | 0.000 | 0.000 | 0.000 |
| 13.9 | A″ | 0.0067 0.0108 0.0000 | 0.007 | 0.018 | 0.000 | 0.000 | 0.000 | 0.011 | 0.008 |
| 15.2 | A′ | 0.0110 -0.0068 -0.0085 | 0.015 | 0.006 | 0.009 | 0.007 | -0.012 | -0.010 | 0.010 |
| 18.5 | A″ | -0.0161 -0.0260 0.0000 | 0.022 | 0.058 | 0.000 | 0.000 | 0.000 | 0.036 | 0.027 |
| 19.1 | A′ | -0.0259 0.0161 0.0485 | 0.054 | 0.021 | 0.189 | 0.063 | -0.101 | -0.034 | 0.088 |
| 21.0 | A″ | -0.0081 -0.0130 0.0000 | 0.004 | 0.011 | 0.000 | 0.000 | 0.000 | 0.007 | 0.005 |
| 22.0 | A′ | -0.0316 0.0197 0.0617 | 0.061 | 0.023 | 0.231 | 0.074 | -0.118 | -0.038 | 0.105 |
| 24.5 | A″ | 0.0066 0.0107 0.0000 | 0.002 | 0.006 | 0.000 | 0.000 | 0.000 | 0.003 | 0.003 |
| 24.9 | A′ | 0.0435 -0.0270 0.0258 | 0.089 | 0.034 | 0.032 | -0.033 | 0.053 | -0.055 | 0.052 |
| 26.0 | A″ | -0.0234 -0.0376 0.0000 | 0.024 | 0.062 | 0.000 | 0.000 | 0.000 | 0.038 | 0.028 |
| 27.1 | A″ | 0.0097 0.0157 0.0000 | 0.004 | 0.010 | 0.000 | 0.000 | 0.000 | 0.006 | 0.005 |
| 28.1 | A′ | -0.0091 0.0057 0.0316 | 0.003 | 0.001 | 0.037 | 0.007 | -0.011 | -0.002 | 0.014 |
| 28.7 | A′ | 0.0360 -0.0224 -0.0176 | 0.046 | 0.018 | 0.011 | 0.014 | -0.023 | -0.029 | 0.025 |
| 29.5 | A′ | -0.0148 0.0092 -0.0178 | 0.007 | 0.003 | 0.011 | -0.006 | 0.009 | -0.005 | 0.007 |
| 31.1 | A″ | -0.0325 -0.0523 0.0000 | 0.032 | 0.083 | 0.000 | 0.000 | 0.000 | 0.052 | 0.038 |
| 31.7 | A′ | 0.0323 -0.0200 0.0040 | 0.030 | 0.012 | 0.000 | -0.002 | 0.004 | -0.019 | 0.014 |
| 33.3 | A″ | -0.0308 -0.0496 0.0000 | 0.025 | 0.065 | 0.000 | 0.000 | 0.000 | 0.041 | 0.030 |
| 34.8 | A″ | 0.0128 0.0206 0.0000 | 0.004 | 0.010 | 0.000 | 0.000 | 0.000 | 0.006 | 0.005 |
| 35.1 | A′ | 0.0087 -0.0054 -0.0006 | 0.002 | 0.001 | 0.000 | 0.000 | 0.000 | -0.001 | 0.001 |
| 35.9 | A″ | 0.0143 0.0231 0.0000 | 0.005 | 0.012 | 0.000 | 0.000 | 0.000 | 0.008 | 0.006 |
| 36.2 | A′ | 0.0162 -0.0100 -0.0078 | 0.006 | 0.002 | 0.001 | 0.002 | -0.003 | -0.004 | 0.003 |
| 37.5 | A″ | -0.0268 -0.0432 0.0000 | 0.015 | 0.039 | 0.000 | 0.000 | 0.000 | 0.024 | 0.018 |
| 38.7 | A″ | -0.0207 -0.0334 0.0000 | 0.008 | 0.022 | 0.000 | 0.000 | 0.000 | 0.014 | 0.010 |
| 39.0 | A′ | -0.0228 0.0141 -0.0844 | 0.010 | 0.004 | 0.137 | -0.023 | 0.037 | -0.006 | 0.050 |
| 39.5 | A′ | 0.0304 -0.0189 -0.0532 | 0.017 | 0.007 | 0.053 | 0.019 | -0.030 | -0.011 | 0.026 |
| 40.2 | A″ | 0.0009 0.0015 0.0000 | 0.000 | 0.000 | 0.000 | 0.000 | 0.000 | 0.000 | 0.000 |
| 41.1 | A′ | 0.0034 -0.0022 -0.0788 | 0.000 | 0.000 | 0.108 | 0.003 | -0.005 | 0.000 | 0.036 |
| 41.5 | A″ | -0.0044 -0.0071 0.0000 | 0.000 | 0.001 | 0.000 | 0.000 | 0.000 | 0.001 | 0.000 |
| 42.2 | A′ | -0.0350 0.0218 0.0599 | 0.020 | 0.008 | 0.059 | 0.022 | -0.035 | -0.013 | 0.029 |
| 43.1 | A″ | -0.0579 -0.0932 0.0001 | 0.053 | 0.138 | 0.000 | 0.000 | 0.000 | 0.085 | 0.064 |
| 43.1 | A′ | 0.0055 -0.0034 0.0485 | 0.000 | 0.000 | 0.037 | -0.003 | 0.004 | 0.000 | 0.013 |
| 45.7 | A′ | -0.0011 0.0007 0.0126 | 0.000 | 0.000 | 0.002 | 0.000 | 0.000 | 0.000 | 0.001 |
| 46.7 | A″ | -0.0257 -0.0414 0.0000 | 0.009 | 0.023 | 0.000 | 0.000 | 0.000 | 0.014 | 0.011 |
| 47.1 | A″ | 0.0417 0.0672 0.0000 | 0.023 | 0.060 | 0.000 | 0.000 | 0.000 | 0.037 | 0.028 |
| 48.3 | A″ | 0.0553 0.0890 -0.0001 | 0.038 | 0.100 | 0.000 | 0.000 | 0.000 | 0.062 | 0.046 |
| 48.6 | A′ | 0.0194 -0.0120 0.0481 | 0.005 | 0.002 | 0.029 | -0.007 | 0.012 | -0.003 | 0.012 |
| 50.2 | A′ | -0.0431 0.0267 -0.0845 | 0.022 | 0.008 | 0.083 | -0.026 | 0.042 | -0.013 | 0.038 |
| 50.6 | A″ | -0.0039 -0.0062 0.0000 | 0.000 | 0.000 | 0.000 | 0.000 | 0.000 | 0.000 | 0.000 |
| 50.9 | A′ | 0.0311 -0.0193 0.0240 | 0.011 | 0.004 | 0.007 | -0.005 | 0.008 | -0.007 | 0.007 |
| 53.0 | A″ | 0.0279 0.0450 0.0000 | 0.008 | 0.021 | 0.000 | 0.000 | 0.000 | 0.013 | 0.010 |
| 53.3 | A′ | 0.0863 -0.0536 -0.0721 | 0.077 | 0.030 | 0.054 | 0.040 | -0.064 | -0.048 | 0.053 |
| 53.9 | A′ | 0.0042 -0.0025 0.0643 | 0.000 | 0.000 | 0.042 | -0.002 | 0.003 | 0.000 | 0.014 |
| 54.1 | A″ | -0.0086 -0.0139 0.0000 | 0.001 | 0.002 | 0.000 | 0.000 | 0.000 | 0.001 | 0.001 |
| 55.0 | A″ | -0.0286 -0.0460 0.0000 | 0.008 | 0.021 | 0.000 | 0.000 | 0.000 | 0.013 | 0.009 |
| 55.3 | A′ | -0.0547 0.0340 0.1104 | 0.029 | 0.011 | 0.117 | 0.036 | -0.058 | -0.018 | 0.052 |
| 55.8 | A″ | 0.0134 0.0216 0.0000 | 0.002 | 0.004 | 0.000 | 0.000 | 0.000 | 0.003 | 0.002 |
| 56.1 | A′ | -0.0173 0.0108 0.0399 | 0.003 | 0.001 | 0.015 | 0.004 | -0.006 | -0.002 | 0.006 |
| 56.3 | A″ | -0.0497 -0.0801 0.0001 | 0.023 | 0.059 | 0.000 | 0.000 | 0.000 | 0.037 | 0.027 |
| 58.5 | A′ | 0.0508 -0.0315 0.0385 | 0.022 | 0.009 | 0.013 | -0.010 | 0.017 | -0.014 | 0.014 |
| 59.0 | A″ | -0.0249 -0.0401 0.0000 | 0.005 | 0.014 | 0.000 | 0.000 | 0.000 | 0.008 | 0.006 |
| 60.2 | A″ | -0.0055 -0.0089 0.0000 | 0.000 | 0.001 | 0.000 | 0.000 | 0.000 | 0.000 | 0.000 |
| 61.3 | A′ | -0.0063 0.0040 0.0586 | 0.000 | 0.000 | 0.027 | 0.002 | -0.003 | 0.000 | 0.009 |
| 63.3 | A″ | 0.0458 0.0738 0.0000 | 0.015 | 0.040 | 0.000 | 0.000 | 0.000 | 0.025 | 0.018 |
| 63.4 | A″ | -0.0046 -0.0075 0.0000 | 0.000 | 0.000 | 0.000 | 0.000 | 0.000 | 0.000 | 0.000 |
| 63.4 | A′ | 0.0215 -0.0134 -0.1114 | 0.003 | 0.001 | 0.091 | 0.011 | -0.017 | -0.002 | 0.032 |
| 64.6 | A′ | -0.0776 0.0482 0.0840 | 0.042 | 0.016 | 0.050 | 0.029 | -0.046 | -0.026 | 0.036 |
| 67.0 | A″ | 0.0117 0.0189 0.0000 | 0.001 | 0.002 | 0.000 | 0.000 | 0.000 | 0.001 | 0.001 |
| 68.4 | A″ | 0.0208 0.0335 0.0000 | 0.003 | 0.007 | 0.000 | 0.000 | 0.000 | 0.004 | 0.003 |
| 68.6 | A′ | -0.0740 0.0459 0.0018 | 0.034 | 0.013 | 0.000 | 0.001 | -0.001 | -0.021 | 0.016 |
| 70.4 | A′ | 0.0444 -0.0275 0.1420 | 0.012 | 0.004 | 0.119 | -0.023 | 0.037 | -0.007 | 0.045 |
| 71.0 | A″ | 0.0095 0.0153 0.0000 | 0.001 | 0.001 | 0.000 | 0.000 | 0.000 | 0.001 | 0.001 |
| 71.3 | A″ | 0.0483 0.0778 -0.0001 | 0.013 | 0.035 | 0.000 | 0.000 | 0.000 | 0.022 | 0.016 |
| 73.1 | A′ | -0.0612 0.0380 -0.0759 | 0.021 | 0.008 | 0.032 | -0.016 | 0.026 | -0.013 | 0.020 |
| 73.6 | A′ | 0.2280 -0.1415 0.1086 | 0.282 | 0.108 | 0.064 | -0.083 | 0.134 | -0.175 | 0.151 |
| 74.9 | A′ | -0.1836 0.1141 0.1570 | 0.176 | 0.068 | 0.129 | 0.094 | -0.151 | -0.109 | 0.124 |
| 75.9 | A′ | 0.0551 -0.0344 -0.2490 | 0.015 | 0.006 | 0.316 | 0.044 | -0.070 | -0.010 | 0.113 |
| 76.1 | A″ | -0.0173 -0.0278 0.0000 | 0.002 | 0.004 | 0.000 | 0.000 | 0.000 | 0.002 | 0.002 |
| 79.5 | A′ | 0.2178 -0.1351 0.1549 | 0.220 | 0.085 | 0.111 | -0.097 | 0.157 | -0.137 | 0.139 |
| 79.6 | A″ | -0.1032 -0.1662 0.0001 | 0.049 | 0.128 | 0.000 | 0.000 | 0.000 | 0.079 | 0.059 |
| 80.8 | A″ | -0.1352 -0.2178 0.0001 | 0.082 | 0.213 | 0.000 | 0.000 | 0.000 | 0.132 | 0.098 |
| 82.6 | A′ | -0.1009 0.0625 -0.1358 | 0.044 | 0.017 | 0.079 | -0.037 | 0.059 | -0.027 | 0.047 |
| 82.9 | A″ | -0.0511 -0.0823 0.0001 | 0.011 | 0.029 | 0.000 | 0.000 | 0.000 | 0.018 | 0.013 |
| 85.2 | A′ | -0.0566 0.0351 -0.0793 | 0.013 | 0.005 | 0.025 | -0.011 | 0.018 | -0.008 | 0.014 |
| 85.8 | A″ | 0.1607 0.2588 -0.0002 | 0.103 | 0.267 | 0.000 | 0.000 | 0.000 | 0.166 | 0.123 |
| 85.9 | A′ | 0.0846 -0.0526 -0.1541 | 0.029 | 0.011 | 0.095 | 0.032 | -0.052 | -0.018 | 0.045 |
| 87.9 | A″ | -0.0294 -0.0473 0.0000 | 0.003 | 0.009 | 0.000 | 0.000 | 0.000 | 0.005 | 0.004 |
| 100.6 | A′ | 0.0027 -0.0017 0.0283 | 0.000 | 0.000 | 0.002 | 0.000 | 0.000 | 0.000 | 0.001 |
| 101.6 | A″ | -0.0138 -0.0222 0.0000 | 0.001 | 0.001 | 0.000 | 0.000 | 0.000 | 0.001 | 0.001 |
| 106.7 | A′ | -0.0424 0.0263 0.0354 | 0.005 | 0.002 | 0.003 | 0.002 | -0.004 | -0.003 | 0.003 |
| 111.0 | A″ | -0.0300 -0.0483 0.0000 | 0.002 | 0.006 | 0.000 | 0.000 | 0.000 | 0.003 | 0.003 |
| 119.6 | A″ | 0.0231 0.0372 0.0000 | 0.001 | 0.003 | 0.000 | 0.000 | 0.000 | 0.002 | 0.001 |
| 123.8 | A′ | -0.0378 0.0234 -0.0475 | 0.003 | 0.001 | 0.004 | -0.002 | 0.003 | -0.002 | 0.003 |
| 131.3 | A″ | 0.0064 0.0103 0.0000 | 0.000 | 0.000 | 0.000 | 0.000 | 0.000 | 0.000 | 0.000 |
| 131.7 | A′ | 0.1231 -0.0765 -0.0713 | 0.026 | 0.010 | 0.009 | 0.009 | -0.015 | -0.016 | 0.015 |
| 133.9 | A′ | -0.0586 0.0365 0.1190 | 0.006 | 0.002 | 0.023 | 0.007 | -0.011 | -0.003 | 0.010 |
| 134.8 | A″ | 0.0209 0.0337 0.0000 | 0.001 | 0.002 | 0.000 | 0.000 | 0.000 | 0.001 | 0.001 |
| 140.2 | A″ | 0.0144 0.0231 0.0000 | 0.000 | 0.001 | 0.000 | 0.000 | 0.000 | 0.000 | 0.000 |
| 142.9 | A′ | -0.3835 0.2379 -0.2019 | 0.212 | 0.081 | 0.059 | -0.069 | 0.111 | -0.131 | 0.117 |
| 144.2 | A′ | 0.2751 -0.1711 -0.4585 | 0.107 | 0.041 | 0.297 | 0.111 | -0.178 | -0.066 | 0.148 |
| 146.8 | A″ | 0.2401 0.3867 -0.0003 | 0.079 | 0.204 | 0.000 | 0.000 | 0.000 | 0.127 | 0.094 |
| 147.2 | A′ | -0.1260 0.0782 -0.0053 | 0.021 | 0.008 | 0.000 | -0.001 | 0.001 | -0.013 | 0.010 |
| 149.2 | A″ | -0.0259 -0.0418 0.0000 | 0.001 | 0.002 | 0.000 | 0.000 | 0.000 | 0.001 | 0.001 |
| 151.3 | A″ | -0.0373 -0.0600 0.0000 | 0.002 | 0.005 | 0.000 | 0.000 | 0.000 | 0.003 | 0.002 |
| 151.6 | A′ | -0.1800 0.1118 0.1574 | 0.041 | 0.016 | 0.032 | 0.022 | -0.036 | -0.026 | 0.030 |
| 163.1 | A′ | 0.1376 -0.0855 -0.1657 | 0.021 | 0.008 | 0.030 | 0.016 | -0.025 | -0.013 | 0.020 |
| 163.4 | A″ | -0.0301 -0.0485 0.0000 | 0.001 | 0.003 | 0.000 | 0.000 | 0.000 | 0.002 | 0.001 |
| 178.5 | A″ | -0.2182 -0.3515 0.0002 | 0.044 | 0.114 | 0.000 | 0.000 | 0.000 | 0.071 | 0.053 |
| 178.8 | A′ | 0.0334 -0.0207 -0.0369 | 0.001 | 0.000 | 0.001 | 0.001 | -0.001 | -0.001 | 0.001 |
| 187.0 | A′ | 0.1649 -0.1022 0.2513 | 0.023 | 0.009 | 0.053 | -0.022 | 0.035 | -0.014 | 0.028 |
| 189.0 | A″ | -0.0109 -0.0176 0.0000 | 0.000 | 0.000 | 0.000 | 0.000 | 0.000 | 0.000 | 0.000 |
| 198.6 | A′ | -0.0281 0.0175 -0.0076 | 0.001 | 0.000 | 0.000 | 0.000 | 0.000 | 0.000 | 0.000 |
| 199.0 | A″ | 0.1757 0.2831 -0.0002 | 0.023 | 0.059 | 0.000 | 0.000 | 0.000 | 0.037 | 0.027 |
| 203.8 | A′ | 0.0898 -0.0555 0.3681 | 0.006 | 0.002 | 0.096 | -0.014 | 0.023 | -0.004 | 0.035 |
| 208.0 | A″ | -0.0046 -0.0074 0.0000 | 0.000 | 0.000 | 0.000 | 0.000 | 0.000 | 0.000 | 0.000 |

With ε∞, the static permittivity is:

```
 6.450   0.101  -0.319
 0.101   6.551   0.198
-0.319   0.198   6.962
```

Its principal values are 6.20, 6.61 and 7.15, with a mean of 6.65, of which the lattice gives 43%. It is the value at fixed cell shape, harmonic and at 0 K.

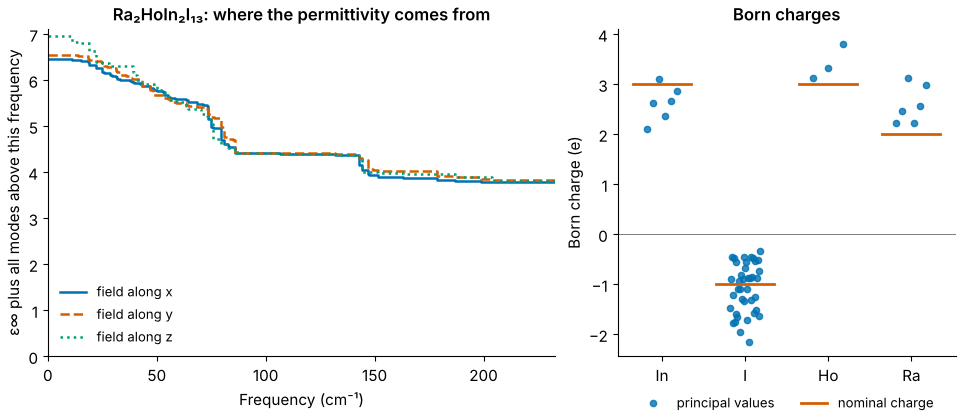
Left: the diagonal entries of the permittivity of polymorph S1 of Ra2HoIn2I13, as ε∞ plus what each real polar mode adds, summed from the highest mode down, so that they reach the static values at zero frequency. Right: the three principal values of the Born charge of each site, by element.

## Longitudinal modes

A long longitudinal wave of polarisation carries its own field, which stiffens it. For a wave along the unit vector q, the dynamical matrix gains 4π(e²/4πε₀) (q·p)(q·p)′/(V q·ε∞·q) between any two polar modes. The table has the polar modes' frequencies in cm⁻¹, in order, without that field and for waves along each axis. A row needn't be one mode throughout, since the field mixes them.

| No field | q along x | q along y | q along z |
| --- | --- | --- | --- |
| 10.9 | 10.9 | 10.9 | 11.0 |
| 12.2 | 12.2 | 12.2 | 12.2 |
| 13.9 | 13.9 | 13.9 | 13.9 |
| 15.2 | 15.2 | 15.2 | 15.2 |
| 18.5 | 18.5 | 18.5 | 18.5 |
| 19.1 | 19.2 | 19.1 | 19.3 |
| 21.0 | 21.0 | 21.0 | 21.0 |
| 22.0 | 22.1 | 22.0 | 22.4 |
| 24.5 | 24.5 | 24.5 | 24.5 |
| 24.9 | 25.1 | 25.0 | 25.0 |
| 26.0 | 26.0 | 26.1 | 26.0 |
| 27.1 | 27.1 | 27.1 | 27.1 |
| 28.1 | 28.1 | 28.1 | 28.2 |
| 28.7 | 28.8 | 28.7 | 28.7 |
| 29.5 | 29.6 | 29.6 | 29.6 |
| 31.1 | 31.2 | 31.3 | 31.1 |
| 31.7 | 31.8 | 31.8 | 31.7 |
| 33.3 | 33.3 | 33.4 | 33.3 |
| 34.8 | 34.8 | 34.9 | 34.8 |
| 35.1 | 35.1 | 35.1 | 35.1 |
| 35.9 | 35.9 | 35.9 | 35.9 |
| 36.2 | 36.2 | 36.2 | 36.2 |
| 37.5 | 37.6 | 37.6 | 37.5 |
| 38.7 | 38.7 | 38.7 | 38.7 |
| 39.0 | 39.0 | 39.0 | 39.2 |
| 39.5 | 39.6 | 39.6 | 39.7 |
| 40.2 | 40.2 | 40.2 | 40.2 |
| 41.1 | 41.1 | 41.1 | 41.4 |
| 41.5 | 41.5 | 41.5 | 41.5 |
| 42.2 | 42.2 | 42.2 | 42.4 |
| 43.1 | 43.1 | 43.1 | 43.1 |
| 43.1 | 43.2 | 43.5 | 43.3 |
| 45.7 | 45.7 | 45.7 | 45.7 |
| 46.7 | 46.7 | 46.7 | 46.7 |
| 47.1 | 47.2 | 47.3 | 47.1 |
| 48.3 | 48.4 | 48.6 | 48.3 |
| 48.6 | 48.6 | 48.8 | 48.7 |
| 50.2 | 50.3 | 50.3 | 50.5 |
| 50.6 | 50.6 | 50.6 | 50.6 |
| 50.9 | 51.0 | 50.9 | 51.0 |
| 53.0 | 53.0 | 53.0 | 53.0 |
| 53.3 | 53.6 | 53.5 | 53.5 |
| 53.9 | 53.9 | 53.9 | 54.0 |
| 54.1 | 54.1 | 54.1 | 54.1 |
| 55.0 | 55.0 | 55.1 | 55.0 |
| 55.3 | 55.5 | 55.4 | 55.8 |
| 55.8 | 55.8 | 55.8 | 55.8 |
| 56.1 | 56.1 | 56.1 | 56.3 |
| 56.3 | 56.4 | 56.6 | 56.3 |
| 58.5 | 58.6 | 58.5 | 58.6 |
| 59.0 | 59.0 | 59.1 | 59.0 |
| 60.2 | 60.2 | 60.2 | 60.2 |
| 61.3 | 61.3 | 61.3 | 61.4 |
| 63.3 | 63.3 | 63.4 | 63.3 |
| 63.4 | 63.4 | 63.4 | 63.4 |
| 63.4 | 63.5 | 63.5 | 63.8 |
| 64.6 | 64.7 | 64.7 | 64.9 |
| 67.0 | 67.0 | 67.0 | 67.0 |
| 68.4 | 68.4 | 68.4 | 68.4 |
| 68.6 | 68.8 | 68.7 | 68.6 |
| 70.4 | 70.5 | 70.4 | 70.9 |
| 71.0 | 71.0 | 71.0 | 71.0 |
| 71.3 | 71.3 | 71.4 | 71.3 |
| 73.1 | 73.1 | 73.1 | 73.1 |
| 73.6 | 74.3 | 74.0 | 73.8 |
| 74.9 | 75.7 | 75.3 | 75.2 |
| 75.9 | 76.1 | 75.9 | 76.1 |
| 76.1 | 76.5 | 76.2 | 78.0 |
| 79.5 | 79.6 | 79.6 | 79.6 |
| 79.6 | 80.4 | 80.1 | 80.8 |
| 80.8 | 82.0 | 82.2 | 80.9 |
| 82.6 | 82.9 | 82.7 | 82.9 |
| 82.9 | 83.8 | 83.4 | 83.7 |
| 85.2 | 85.2 | 85.2 | 85.3 |
| 85.8 | 85.9 | 85.9 | 85.8 |
| 85.9 | 87.8 | 87.8 | 87.9 |
| 87.9 | 89.6 | 91.2 | 88.8 |
| 100.6 | 100.6 | 100.6 | 100.6 |
| 101.6 | 101.7 | 101.7 | 101.6 |
| 106.7 | 106.7 | 106.7 | 106.7 |
| 111.0 | 111.1 | 111.1 | 111.0 |
| 119.6 | 119.6 | 119.7 | 119.6 |
| 123.8 | 123.9 | 123.8 | 123.9 |
| 131.3 | 131.3 | 131.3 | 131.3 |
| 131.7 | 131.9 | 131.8 | 131.8 |
| 133.9 | 134.0 | 134.0 | 134.2 |
| 134.8 | 134.9 | 134.9 | 134.8 |
| 140.2 | 140.2 | 140.2 | 140.2 |
| 142.9 | 143.7 | 143.4 | 143.1 |
| 144.2 | 145.7 | 144.6 | 146.8 |
| 146.8 | 147.1 | 147.2 | 147.2 |
| 147.2 | 149.2 | 149.2 | 149.2 |
| 149.2 | 150.1 | 150.5 | 149.3 |
| 151.3 | 151.3 | 151.4 | 151.3 |
| 151.6 | 154.9 | 153.4 | 153.5 |
| 163.1 | 163.4 | 163.3 | 163.4 |
| 163.4 | 164.0 | 163.6 | 164.1 |
| 178.5 | 178.8 | 178.8 | 178.5 |
| 178.8 | 179.9 | 181.6 | 178.8 |
| 187.0 | 187.8 | 187.3 | 188.4 |
| 189.0 | 189.0 | 189.0 | 189.0 |
| 198.6 | 198.6 | 198.6 | 198.6 |
| 199.0 | 199.9 | 201.2 | 199.0 |
| 203.8 | 204.1 | 204.0 | 207.2 |
| 208.0 | 208.0 | 208.0 | 208.0 |

The Lyddane–Sachs–Teller relation checks the bookkeeping: the product of the squared frequencies with the field, over that without it, has to equal ε(0)/ε∞ along q. Along x the product is 1.704, and 6.450/3.785 = 1.704. Along y the product is 1.705, and 6.551/3.843 = 1.705. Along z the product is 1.830, and 6.962/3.805 = 1.830.

Over all directions the highest polar vibration reaches 208 cm⁻¹, against 208 without the field.

## Error bars

The mean of ε∞ is 3.81 ± 0.02. Worked out again, it changes by 0.020 with ε∞ raised by the program's estimate of its error.

The mean static permittivity is 6.65 ± 0.20. Worked out again, it changes by 0.010 with every frequency raised by 0.14%, as the tests moved the first frozen mode, with its noise added in quadrature; by 0.194 with the Born charges raised by the program's estimate of their error; by 0.020 with ε∞ raised by the program's estimate of its error. In quadrature those give 0.195.

The error bars are numerical, and rounded up. They leave out the functional's own error, which is usually the larger, and all effects of temperature.

```
Our DFT code, r²SCAN, ε∞ and the Born charges: 36 atoms (Cc at rest), 2×2×2 k-points, 500 eV, 10.6 min on one NVIDIA H100 GPU
```

## Limits

The static value is harmonic, at 0 K and fixed cell shape, and leaves out any conduction by ions or electrons.
